# Electron–phonon coupling and superconductivity: BaTi12Zn4, polymorph F1

BaTi12Zn4 is treated as an alloy, with no charges.

## Electron–phonon coupling and superconductivity of BaTi12Zn4 in polymorph F1

Structure: F1-64 (Immm), 34 atoms, which stands for 98% of the polymorph's weight at 300 K; these results are for that ordering alone

Phonons scatter a metal's electrons between states at the Fermi level, and the strength λ of that scattering sets their extra mass and whether they pair. It is λ = N Σ ⟨|∂H/∂q|²⟩/ω², summed over the modes of a supercell, where N is its density of states for one spin, q is a mode's mass-weighted amplitude, and the mean is over pairs of states at the Fermi level.

The modes are sorted by frequency into groups. A group's modes are displaced together, each by A/ω with a random sign, so that the mean square change ΔH of the Hamiltonian is A² times the group's sum, apart from cross terms that average out over patterns of signs. A is set so that no atom moves by more than 0.04 Å. VASP calculates each arrangement forward and reversed. Its Hamiltonian is rebuilt among the states at rest within 2 eV of the Fermi level, from its levels and the overlaps of the smooth orbitals, and ΔH is half the difference of the two.

Gaussians stand for the Fermi surface, and their width is their standard deviation. S is the weighted sum of |ΔH|² over pairs of different states, and P their weight. Pairs that lie too close in wave vector for the supercell to tell apart have the rest of the weight, n² − P, where n is the mesh's own density of states. They take D, the variance of the states' own shifts. So the mean square is [S + (n² − P) D]/n², or S/P where P exceeds n².

The modes are those of the learned potential PET-MAD. The same runs correct their stiffness: r is DFT's restoring work on a group, −Σ F·u over the atoms' forces and displacements, over the potential's, which is A² for each mode. A group's coupling is then λ = N × mean square/(A² r), and its frequency is the potential's times √r.

### The density of states

The electron density of the primitive cell of 34 atoms was converged on a mesh of 6×6×1, in r²SCAN+rVV10:

```
ENCUT = 500
EDIFF = 3.3999999999999996e-06
NBANDS = 233
ISMEAR = 0
SIGMA = 0.15
METAGGA = R2SCAN
LUSE_VDW = True
BPARAM = 11.95
CPARAM = 0.0093
ISYM = -1
```

```
       N       E                     dE             d eps       ncg     rms          rms(c)
DAV:   1    -0.527721763822E+03   -0.52772E+03   -0.72047E+01 13900   0.433E+01    0.344E+01
DAV:   2    -0.793424305827E+03   -0.26570E+03   -0.69889E+02 14800   0.128E+02    0.667E+01
DAV:   3    -0.510526454292E+03    0.28290E+03   -0.39739E+02 15570   0.132E+02    0.389E+01
DAV:   4    -0.488025372610E+03    0.22501E+02   -0.67212E+01 15810   0.332E+01    0.225E+01
DAV:   5    -0.481741432114E+03    0.62839E+01   -0.43314E+01 15300   0.255E+01    0.113E+01
DAV:   6    -0.481448584286E+03    0.29285E+00   -0.14483E+01 15960   0.196E+01    0.497E+00
DAV:   7    -0.483067152499E+03   -0.16186E+01   -0.84162E+00 14660   0.140E+01    0.813E+00
DAV:   8    -0.482243904907E+03    0.82325E+00   -0.39999E+00 14960   0.864E+00    0.541E+00
DAV:   9    -0.481915595830E+03    0.32831E+00   -0.28011E+00 14730   0.679E+00    0.337E+00
DAV:  10    -0.481920755771E+03   -0.51599E-02   -0.24214E+00 15120   0.533E+00    0.153E+00
DAV:  11    -0.482016914680E+03   -0.96159E-01   -0.11763E+00 15430   0.384E+00    0.143E+00
DAV:  12    -0.482040145333E+03   -0.23231E-01   -0.10639E+00 14700   0.386E+00    0.118E+00
DAV:  13    -0.482050493973E+03   -0.10349E-01   -0.34253E-01 16010   0.222E+00    0.738E-01
DAV:  14    -0.482082941151E+03   -0.32447E-01   -0.20039E-01 15770   0.137E+00    0.893E-01
DAV:  15    -0.482075297317E+03    0.76438E-02   -0.15680E-01 15010   0.132E+00    0.437E-01
DAV:  16    -0.482080791677E+03   -0.54944E-02   -0.93923E-02 14890   0.105E+00    0.163E-01
DAV:  17    -0.482086412638E+03   -0.56210E-02   -0.57187E-02 16000   0.707E-01    0.145E-01
DAV:  18    -0.482089840679E+03   -0.34280E-02   -0.36159E-02 15670   0.472E-01    0.111E-01
DAV:  19    -0.482092224942E+03   -0.23843E-02   -0.25783E-02 14550   0.327E-01    0.459E-02
DAV:  20    -0.482094202091E+03   -0.19771E-02   -0.18653E-02 15580   0.237E-01    0.388E-02
DAV:  21    -0.482095741114E+03   -0.15390E-02   -0.14717E-02 13340   0.181E-01    0.260E-02
DAV:  22    -0.482096940929E+03   -0.11998E-02   -0.11426E-02 10580   0.137E-01    0.218E-02
DAV:  23    -0.482097933279E+03   -0.99235E-03   -0.95093E-03  9530   0.113E-01    0.179E-02
DAV:  24    -0.482098681773E+03   -0.74849E-03   -0.72594E-03 10790   0.108E-01    0.119E-02
DAV:  25    -0.482099259280E+03   -0.57751E-03   -0.55802E-03 10010   0.836E-02    0.107E-02
DAV:  26    -0.482099701277E+03   -0.44200E-03   -0.43208E-03  7860   0.732E-02    0.774E-03
DAV:  27    -0.482100026554E+03   -0.32528E-03   -0.31876E-03  8100   0.525E-02    0.626E-03
DAV:  28    -0.482100269406E+03   -0.24285E-03   -0.23865E-03  7460   0.465E-02    0.683E-03
DAV:  29    -0.482100447301E+03   -0.17790E-03   -0.17332E-03  7110   0.371E-02    0.137E-02
DAV:  30    -0.482100575250E+03   -0.12795E-03   -0.12702E-03  6990   0.354E-02    0.144E-02
DAV:  31    -0.482100665409E+03   -0.90159E-04   -0.91174E-04  6960   0.265E-02    0.122E-02
DAV:  32    -0.482100730079E+03   -0.64670E-04   -0.66418E-04  6960   0.261E-02    0.831E-03
DAV:  33    -0.482100777798E+03   -0.47719E-04   -0.47747E-04  6930   0.193E-02    0.793E-03
DAV:  34    -0.482100813238E+03   -0.35440E-04   -0.34972E-04  6750   0.192E-02    0.853E-03
DAV:  35    -0.482100838279E+03   -0.25041E-04   -0.24889E-04  6660   0.146E-02    0.948E-03
DAV:  36    -0.482100856050E+03   -0.17771E-04   -0.18022E-04  6600   0.149E-02    0.809E-03
DAV:  37    -0.482100868350E+03   -0.12300E-04   -0.12570E-04  6600   0.109E-02    0.684E-03
DAV:  38    -0.482100877053E+03   -0.87027E-05   -0.88278E-05  6420   0.129E-02    0.596E-03
DAV:  39    -0.482100883040E+03   -0.59877E-05   -0.63056E-05  6600   0.883E-03    0.407E-03
DAV:  40    -0.482100887430E+03   -0.43901E-05   -0.42813E-05  6300   0.106E-02    0.452E-03
DAV:  41    -0.482100890362E+03   -0.29317E-05   -0.29615E-05  6240   0.656E-03
   1 F= -.48210089E+03 E0= -.48188173E+03  d E =-.438312E+00
 E-fermi :   7.0971
```

With that density and the kinetic-energy density held, the levels were found again on a mesh of 12×12×2, where the electrons fill them to 7.1021 eV. That mesh gives:

| Gaussians' width (eV) | States per eV, spin and cell at the Fermi level |
| --- | --- |
| 0.05 | 18.8283 |
| 0.1 | 18.8897 |
| 0.15 | 18.5413 |
| 0.2 | 18.4108 |
| 0.3 | 18.4990 |

With Gaussians of 0.1 eV, from −1 to +1 eV about the Fermi level in steps of 0.05 eV, it is:

```
22.405 22.486 22.026 21.136 20.074 18.984 17.919 17.063 16.745 17.134 18.000 18.854 19.278 19.148 18.640 18.116 17.926 18.162 18.588 18.876 18.890 18.698 18.413 18.108 17.828 17.610 17.491 17.571 18.047 19.091 20.596 22.116 23.131 23.377 22.931 22.093 21.271 20.816 20.759 20.783 20.561
```

λ and the Sommerfeld coefficient take the density of states at 0.05 eV, 1.108 per eV and atom, the narrowest width that agrees within a tenth with the 1.143 of the carriers' calculation, which interpolates the bands and smears them as at 300 K. Their difference is taken as its error, which that choice keeps under a tenth.

### The main supercell, of 68 atoms

Its vectors are 5.75, 5.75 and 38.76 Å long. The potential's phonons, in THz, are:

```
0.52 0.52 0.89 0.93 0.93 1.22 1.24 1.25 1.53 1.58 1.58 1.58 1.59 1.64 1.77 1.77
1.80 1.84 1.85 1.88 1.94 2.01 2.01 2.14 2.23 2.25 2.33 2.35 2.41 2.42 2.58 2.59
2.59 2.65 2.79 2.97 2.97 3.00 3.05 3.06 3.10 3.18 3.27 3.42 3.42 3.42 3.46 3.55
3.56 3.58 3.63 3.66 3.69 3.69 3.70 3.85 3.86 3.87 3.89 3.94 3.95 3.98 3.98 3.99
4.00 4.02 4.02 4.02 4.03 4.03 4.04 4.04 4.09 4.11 4.17 4.21 4.25 4.25 4.31 4.32
4.33 4.33 4.33 4.35 4.35 4.36 4.40 4.42 4.44 4.45 4.50 4.56 4.68 4.70 4.70 4.71
4.79 4.87 4.87 4.87 4.88 4.88 4.89 4.92 4.94 4.95 4.97 5.02 5.03 5.15 5.15 5.16
5.16 5.16 5.22 5.22 5.22 5.27 5.31 5.33 5.33 5.48 5.50 5.51 5.63 5.64 5.64 5.64
5.66 5.66 5.67 5.69 5.73 5.76 5.78 5.84 5.87 5.88 5.88 5.92 6.00 6.02 6.05 6.08
6.09 6.10 6.10 6.26 6.30 6.32 6.34 6.34 6.35 6.37 6.38 6.40 6.42 6.43 6.45 6.54
6.56 6.56 6.61 6.61 6.63 6.65 6.65 6.65 6.68 6.69 6.73 6.83 6.88 6.97 6.97 7.03
7.04 7.15 7.17 7.17 7.18 7.20 7.22 7.25 7.30 7.31 7.32 7.33 7.35 7.45 7.53 7.54
7.70 7.70 7.71 7.72 7.72 7.72 7.73 7.75 8.12
```

| Group | Modes | From (THz) | To (THz) | Geometric mean (THz) | Share on Zn | Share on Ti | Share on Ba |
| --- | --- | --- | --- | --- | --- | --- | --- |
| 1 | 8 | 0.52 | 1.25 | 0.89 | 0.22 | 0.39 | 0.39 |
| 2 | 22 | 1.53 | 2.42 | 1.91 | 0.20 | 0.50 | 0.30 |
| 3 | 25 | 2.58 | 3.70 | 3.20 | 0.35 | 0.59 | 0.06 |
| 4 | 66 | 3.85 | 5.33 | 4.51 | 0.37 | 0.63 | 0.00 |
| 5 | 80 | 5.48 | 8.12 | 6.56 | 0.10 | 0.90 | 0.00 |

At rest, on a 5×5×1 mesh of 13 distinct wave vectors, VASP gave the lines below. Each batch of displaced runs had its own run at rest, so n and P can differ in their last digits from those shown.

```
       N       E                     dE             d eps       ncg     rms          rms(c)
DAV:   1    -0.108559592805E+04   -0.10856E+04   -0.13186E+02 20550   0.583E+01    0.515E+01
DAV:   2    -0.155501016296E+04   -0.46941E+03   -0.12969E+03 23445   0.149E+02    0.889E+01
DAV:   3    -0.103691914572E+04    0.51809E+03   -0.44289E+02 23100   0.108E+02    0.585E+01
DAV:   4    -0.972289092300E+03    0.64630E+02   -0.13960E+02 23445   0.392E+01    0.296E+01
DAV:   5    -0.961772630081E+03    0.10516E+02   -0.63287E+01 22650   0.209E+01    0.162E+01
DAV:   6    -0.960712777890E+03    0.10599E+01   -0.27354E+01 23865   0.176E+01    0.107E+01
DAV:   7    -0.961269694913E+03   -0.55692E+00   -0.17361E+01 20910   0.127E+01    0.104E+01
DAV:   8    -0.960621229168E+03    0.64847E+00   -0.10398E+01 21855   0.994E+00    0.662E+00
DAV:   9    -0.960481227084E+03    0.14000E+00   -0.93121E+00 22335   0.778E+00    0.365E+00
DAV:  10    -0.961135818528E+03   -0.65459E+00   -0.74166E+00 22860   0.673E+00    0.337E+00
DAV:  11    -0.961955688766E+03   -0.81987E+00   -0.77308E+00 22260   0.471E+00    0.320E+00
DAV:  12    -0.962501516826E+03   -0.54583E+00   -0.73979E+00 22710   0.456E+00    0.155E+00
DAV:  13    -0.963061970544E+03   -0.56045E+00   -0.54561E+00 23445   0.314E+00    0.126E+00
DAV:  14    -0.963467526822E+03   -0.40556E+00   -0.39860E+00 22800   0.261E+00    0.116E+00
DAV:  15    -0.963756505760E+03   -0.28898E+00   -0.27892E+00 22380   0.195E+00    0.133E+00
DAV:  16    -0.963916193767E+03   -0.15969E+00   -0.19298E+00 22440   0.200E+00    0.109E+00
DAV:  17    -0.964027601705E+03   -0.11141E+00   -0.13491E+00 22560   0.197E+00    0.940E-01
DAV:  18    -0.964123432302E+03   -0.95831E-01   -0.87610E-01 21990   0.176E+00    0.968E-01
DAV:  19    -0.964153625061E+03   -0.30193E-01   -0.46809E-01 22095   0.143E+00    0.638E-01
DAV:  20    -0.964183465328E+03   -0.29840E-01   -0.28912E-01 22290   0.956E-01    0.541E-01
DAV:  21    -0.964188182158E+03   -0.47168E-02   -0.20674E-01 22590   0.743E-01    0.284E-01
DAV:  22    -0.964200453089E+03   -0.12271E-01   -0.13447E-01 22155   0.668E-01    0.276E-01
DAV:  23    -0.964207797947E+03   -0.73449E-02   -0.73004E-02 23835   0.445E-01    0.255E-01
DAV:  24    -0.964211469908E+03   -0.36720E-02   -0.45340E-02 22785   0.340E-01    0.208E-01
DAV:  25    -0.964213022392E+03   -0.15525E-02   -0.29329E-02 22305   0.321E-01    0.109E-01
DAV:  26    -0.964214454772E+03   -0.14324E-02   -0.16763E-02 23520   0.218E-01    0.800E-02
DAV:  27    -0.964215292512E+03   -0.83774E-03   -0.95245E-03 21420   0.152E-01    0.410E-02
DAV:  28    -0.964215837294E+03   -0.54478E-03   -0.56137E-03 16950   0.957E-02    0.220E-02
DAV:  29    -0.964216193129E+03   -0.35584E-03   -0.34414E-03 14040   0.744E-02    0.210E-02
DAV:  30    -0.964216386050E+03   -0.19292E-03   -0.20976E-03 13380   0.688E-02    0.133E-02
DAV:  31    -0.964216508983E+03   -0.12293E-03   -0.12644E-03 12690   0.481E-02    0.766E-03
DAV:  32    -0.964216584755E+03   -0.75772E-04   -0.75769E-04 11460   0.380E-02    0.416E-03
DAV:  33    -0.964216630843E+03   -0.46088E-04   -0.45799E-04 11370   0.278E-02    0.357E-03
DAV:  34    -0.964216659190E+03   -0.28347E-04   -0.27950E-04 11280   0.240E-02    0.208E-03
DAV:  35    -0.964216676093E+03   -0.16904E-04   -0.16983E-04 11100   0.173E-02    0.133E-03
DAV:  36    -0.964216685992E+03   -0.98989E-05   -0.10376E-04 11055   0.154E-02    0.157E-03
DAV:  37    -0.964216691616E+03   -0.56234E-05   -0.62746E-05 10785   0.117E-02
   1 F= -.96421669E+03 E0= -.96378449E+03  d E =-.864408E+00
 E-fermi :   7.0964
```

The root mean square force is 0.015 eV/Å. The levels within 0.45 eV of the Fermi level, measured from it, are:

```
Γ: −0.448 −0.445 −0.420 −0.413 −0.382 −0.379 −0.271 −0.261 −0.147 −0.143 −0.103 −0.080 −0.078 0.037 0.055 0.056 0.069 0.069 0.071 0.074 0.074 0.087 0.089 0.090 0.091 0.305 0.306 0.318 0.320 0.339 0.344 0.348 0.354 0.356 0.372 0.445
(0, 0.2, 0): −0.423 −0.378 −0.314 −0.273 −0.245 −0.173 −0.121 −0.118 −0.116 −0.072 −0.050 −0.035 −0.031 −0.014 −0.007 0.001 0.009 0.023 0.048 0.070 0.101 0.129 0.187 0.205 0.210 0.238 0.283 0.317 0.377
(0, 0.4, 0): −0.385 −0.381 −0.345 −0.329 −0.327 −0.281 −0.266 −0.193 −0.166 −0.147 −0.121 −0.118 −0.090 −0.077 −0.054 −0.022 −0.021 −0.020 0.063 0.131 0.134 0.194 0.253 0.257 0.268 0.333 0.347 0.374 0.412 0.419 0.422 0.428
(0.2, −0.4, 0): −0.438 −0.434 −0.424 −0.416 −0.415 −0.360 −0.358 −0.353 −0.310 −0.268 −0.258 −0.236 −0.142 −0.138 −0.131 −0.093 −0.085 −0.059 −0.056 −0.025 0.005 0.060 0.070 0.106 0.205 0.259 0.291 0.307 0.325 0.334 0.355 0.362 0.383 0.389 0.418 0.421 0.427 0.434
(0.2, −0.2, 0): −0.331 −0.296 −0.291 −0.259 −0.240 −0.235 −0.210 −0.177 −0.172 −0.163 −0.156 −0.145 −0.136 −0.136 −0.042 −0.033 −0.023 0.011 0.094 0.104 0.105 0.123 0.175 0.195 0.211 0.243 0.246
(0.2, 0, 0): −0.423 −0.376 −0.302 −0.284 −0.240 −0.182 −0.120 −0.119 −0.114 −0.063 −0.052 −0.043 −0.031 −0.013 −0.008 0.001 0.012 0.024 0.048 0.069 0.101 0.131 0.183 0.206 0.219 0.228 0.283 0.322 0.377
(0.2, 0.2, 0): −0.318 −0.284 −0.272 −0.252 −0.248 −0.236 −0.236 −0.176 −0.174 −0.156 −0.155 −0.144 −0.135 −0.135 −0.056 −0.034 −0.024 −0.013 0.104 0.106 0.121 0.135 0.184 0.192 0.211 0.234 0.239
(0.2, 0.4, 0): −0.442 −0.435 −0.427 −0.416 −0.414 −0.356 −0.351 −0.349 −0.316 −0.269 −0.261 −0.236 −0.142 −0.140 −0.132 −0.100 −0.092 −0.055 −0.043 −0.026 0.006 0.051 0.081 0.114 0.218 0.254 0.283 0.308 0.320 0.332 0.339 0.351 0.377 0.390 0.408 0.425 0.433
(0.4, −0.4, 0): −0.399 −0.399 −0.396 −0.382 −0.382 −0.318 −0.309 −0.306 −0.297 −0.274 −0.273 −0.266 −0.217 −0.089 −0.073 −0.023 0.013 0.037 0.038 0.063 0.086 0.115 0.126 0.131 0.180 0.191 0.206 0.232 0.233 0.259 0.260 0.311 0.314 0.327 0.348 0.415
(0.4, −0.2, 0): −0.437 −0.434 −0.422 −0.416 −0.415 −0.362 −0.358 −0.357 −0.310 −0.267 −0.255 −0.237 −0.142 −0.139 −0.130 −0.093 −0.086 −0.059 −0.056 −0.023 0.005 0.056 0.069 0.112 0.209 0.261 0.279 0.311 0.321 0.331 0.353 0.354 0.388 0.399 0.417 0.422 0.432 0.434
(0.4, 0, 0): −0.381 −0.378 −0.348 −0.335 −0.328 −0.278 −0.265 −0.190 −0.167 −0.148 −0.137 −0.105 −0.091 −0.077 −0.054 −0.024 −0.020 −0.019 0.064 0.131 0.136 0.190 0.253 0.257 0.268 0.329 0.356 0.374 0.405 0.419 0.429 0.429 0.443
(0.4, 0.2, 0): −0.441 −0.435 −0.424 −0.415 −0.413 −0.359 −0.356 −0.348 −0.316 −0.267 −0.258 −0.237 −0.145 −0.140 −0.131 −0.096 −0.091 −0.055 −0.046 −0.024 0.002 0.056 0.074 0.119 0.222 0.257 0.277 0.311 0.316 0.330 0.341 0.345 0.382 0.398 0.406 0.425 0.432
(0.4, 0.4, 0): −0.398 −0.382 −0.382 −0.370 −0.365 −0.361 −0.357 −0.281 −0.274 −0.274 −0.271 −0.267 −0.230 −0.092 −0.091 −0.028 0.004 0.057 0.062 0.085 0.100 0.114 0.124 0.129 0.154 0.192 0.220 0.232 0.240 0.260 0.260 0.272 0.294 0.315 0.392 0.411 0.427
```

With Gaussians of 0.15 eV this mesh has n = 37.3631 states per eV and spin, and its pairs of different states have the weight P = 1343.2158 per eV².

As an example of the elements, these are the sizes in meV of pattern 1's ΔH among the levels nearest the Fermi level at (0, 0.2, 0), which lie at −0.031, −0.014, −0.007, 0.001, 0.009 and 0.023 eV:

```
Group 1
   0.05    0.35    0.00    1.69    0.00    0.00
   0.35    0.30    0.00    0.89    0.00    0.00
   0.00    0.00    0.65    0.00    0.38    0.31
   1.69    0.89    0.00    0.10    0.00    0.00
   0.00    0.00    0.38    0.00    0.05    0.50
   0.00    0.00    0.31    0.00    0.50    0.05
Group 2
   1.68    0.26    2.31    1.55    0.88    0.81
   0.26    6.02    2.59    1.68    0.99    0.49
   2.31    2.59    0.30    1.45    0.24    0.43
   1.55    1.68    1.45    2.01    0.91    1.12
   0.88    0.99    0.24    0.91    0.35    0.07
   0.81    0.49    0.43    1.12    0.07    0.31
Group 3
   1.92    3.15    2.60    0.31    0.95    6.25
   3.15    5.57    2.63    1.14    6.68    2.32
   2.60    2.63    0.20    1.75    0.33    0.81
   0.31    1.14    1.75    1.76    5.82    1.53
   0.95    6.68    0.33    5.82    0.94    1.15
   6.25    2.32    0.81    1.53    1.15    0.03
Group 4
   1.17    6.36    9.32    3.07    2.79    8.85
   6.36    4.39    3.14    3.61    4.22    0.56
   9.32    3.14    1.69    2.81    2.74    1.14
   3.07    3.61    2.81    1.82   10.20    3.26
   2.79    4.22    2.74   10.20    0.31    1.13
   8.85    0.56    1.14    3.26    1.13    0.47
Group 5
   5.75    2.24    3.81    6.30    5.03    1.31
   2.24    9.98    3.26    9.83    6.16    5.00
   3.81    3.26    0.10    3.51    2.91    5.54
   6.30    9.83    3.51    4.29    1.31    4.00
   5.03    6.16    2.91    1.31    3.00    4.12
   1.31    5.00    5.54    4.00    4.12    3.91
```

Pattern 1. VASP's last line for each group, forward and then reversed:

```
   1 F= -.96421521E+03 E0= -.96378252E+03  d E =-.865380E+00
   1 F= -.96421571E+03 E0= -.96378394E+03  d E =-.863539E+00
   1 F= -.96420147E+03 E0= -.96376888E+03  d E =-.865180E+00
   1 F= -.96420226E+03 E0= -.96376933E+03  d E =-.865854E+00
   1 F= -.96419096E+03 E0= -.96375943E+03  d E =-.863056E+00
   1 F= -.96419207E+03 E0= -.96376007E+03  d E =-.864005E+00
   1 F= -.96415280E+03 E0= -.96371986E+03  d E =-.865865E+00
   1 F= -.96414571E+03 E0= -.96371433E+03  d E =-.862766E+00
   1 F= -.96407980E+03 E0= -.96364759E+03  d E =-.864432E+00
   1 F= -.96407453E+03 E0= -.96364432E+03  d E =-.860427E+00
```

| Group | A² (meV) | DFT's work (meV) | S (meV²/eV²) | D (meV²) | Mean square (meV²) | Its λ |
| --- | --- | --- | --- | --- | --- | --- |
| 1 | 0.3910 | 2.67 | 730.019 | 0.916 | 0.558 | 0.0460 |
| 2 | 0.8360 | 29.25 | 4908.841 | 1.863 | 3.587 | 0.0969 |
| 3 | 1.8969 | 49.73 | 11151.441 | 3.236 | 8.111 | 0.1416 |
| 4 | 1.7834 | 138.01 | 11562.491 | 5.125 | 8.476 | 0.1550 |
| 5 | 3.0279 | 281.93 | 27976.203 | 13.858 | 20.564 | 0.2201 |

Pattern 2. VASP's last line for each group, forward and then reversed:

```
   1 F= -.96421139E+03 E0= -.96377855E+03  d E =-.865699E+00
   1 F= -.96421222E+03 E0= -.96378084E+03  d E =-.862756E+00
   1 F= -.96420378E+03 E0= -.96377083E+03  d E =-.865902E+00
   1 F= -.96420357E+03 E0= -.96377097E+03  d E =-.865186E+00
   1 F= -.96418133E+03 E0= -.96374950E+03  d E =-.863660E+00
   1 F= -.96418339E+03 E0= -.96375082E+03  d E =-.865148E+00
   1 F= -.96416437E+03 E0= -.96373031E+03  d E =-.868126E+00
   1 F= -.96416099E+03 E0= -.96373047E+03  d E =-.861044E+00
   1 F= -.96405652E+03 E0= -.96362686E+03  d E =-.859324E+00
   1 F= -.96406519E+03 E0= -.96363174E+03  d E =-.866902E+00
```

| Group | A² (meV) | DFT's work (meV) | S (meV²/eV²) | D (meV²) | Mean square (meV²) | Its λ |
| --- | --- | --- | --- | --- | --- | --- |
| 1 | 1.2325 | 15.83 | 2277.757 | 1.838 | 1.701 | 0.0445 |
| 2 | 0.7141 | 26.88 | 5107.357 | 1.569 | 3.718 | 0.1175 |
| 3 | 2.3770 | 69.74 | 12056.403 | 4.206 | 8.795 | 0.1225 |
| 4 | 1.4277 | 109.92 | 8831.954 | 3.793 | 6.470 | 0.1478 |
| 5 | 3.3333 | 314.02 | 23872.835 | 16.323 | 17.718 | 0.1723 |

Pattern 3. VASP's last line for each group, forward and then reversed:

```
   1 F= -.96421508E+03 E0= -.96378238E+03  d E =-.865400E+00
   1 F= -.96421583E+03 E0= -.96378407E+03  d E =-.863521E+00
   1 F= -.96420389E+03 E0= -.96377101E+03  d E =-.865770E+00
   1 F= -.96420333E+03 E0= -.96377082E+03  d E =-.865023E+00
   1 F= -.96419920E+03 E0= -.96376753E+03  d E =-.863335E+00
   1 F= -.96420041E+03 E0= -.96376832E+03  d E =-.864164E+00
   1 F= -.96416971E+03 E0= -.96373606E+03  d E =-.867289E+00
   1 F= -.96416754E+03 E0= -.96373717E+03  d E =-.860737E+00
   1 F= -.96409793E+03 E0= -.96366514E+03  d E =-.865571E+00
   1 F= -.96409857E+03 E0= -.96366889E+03  d E =-.859365E+00
```

| Group | A² (meV) | DFT's work (meV) | S (meV²/eV²) | D (meV²) | Mean square (meV²) | Its λ |
| --- | --- | --- | --- | --- | --- | --- |
| 1 | 0.4604 | 3.85 | 877.345 | 0.951 | 0.664 | 0.0465 |
| 2 | 0.7047 | 26.39 | 5027.809 | 1.575 | 3.661 | 0.1173 |
| 3 | 1.1977 | 35.61 | 5914.024 | 2.031 | 4.313 | 0.1193 |
| 4 | 1.3013 | 96.70 | 8641.311 | 3.288 | 6.314 | 0.1582 |
| 5 | 2.5940 | 237.35 | 21207.672 | 9.641 | 15.556 | 0.1944 |

Here N = 2 × 18.8283 = 37.6567 per eV, which is kept at every width. Averaged over the patterns:

| Group | r | Frequency times √r (THz) | λ at 0.05 eV | λ at 0.1 eV | λ at 0.15 eV | λ at 0.2 eV | λ at 0.3 eV |
| --- | --- | --- | --- | --- | --- | --- | --- |
| 1 | 1.168 | 0.96 | 0.0517 | 0.0487 | 0.0457 | 0.0423 | 0.0361 |
| 2 | 1.668 | 2.47 | 0.1043 | 0.1013 | 0.1106 | 0.1203 | 0.1301 |
| 3 | 1.137 | 3.41 | 0.1639 | 0.1321 | 0.1278 | 0.1289 | 0.1294 |
| 4 | 1.155 | 4.85 | 0.1808 | 0.1590 | 0.1536 | 0.1518 | 0.1518 |
| 5 | 1.162 | 7.07 | 0.1909 | 0.1961 | 0.1956 | 0.2001 | 0.2101 |
| Sum |  |  | 0.6915 | 0.6372 | 0.6333 | 0.6434 | 0.6574 |

### The coupling and the temperature

| Gaussians' width (eV) | States per eV and atom at the Fermi level | λ in 68 atoms, at a fixed density of states |
| --- | --- | --- |
| 0.05 | 1.1075 | 0.692 |
| 0.1 | 1.1112 | 0.637 |
| 0.15 | 1.0907 | 0.633 |
| 0.2 | 1.0830 | 0.643 |
| 0.3 | 1.0882 | 0.657 |

The main supercell's patterns give 0.660, 0.605 and 0.636 at 0.15 eV, and their mean is λ = 0.633. Each group's standard deviation over the patterns, as a share of its mean, is 0.02, 0.11, 0.09, 0.03 and 0.12. Times its part of λ and over √3, these give 0.0006, 0.0069, 0.0070, 0.0031 and 0.0138, which in quadrature are the sampling error. The other errors are the average's largest change over the widths at which its mesh keeps half its density of states, and the density of states' error, given above:

| Sampling | Difference from the smaller cell, its sampling included | Gaussians' width in the average | In the density of states | In quadrature |
| --- | --- | --- | --- | --- |
| 0.017 | not tested | 0.058 | 0.020 | 0.064 |

At 47.99 K for each THz the groups' frequencies are 46, 118, 164, 233 and 339 K. Weighted by their parts of λ, their logarithmic mean is ω_log = 193 K and their root mean square is ω₂ = 238 K.

Allen and Dynes's formula is Tc = f₁ f₂ (ω_log/1.2) exp[−1.04 (1 + λ)/(λ − μ* (1 + 0.62 λ))], with f₁ = [1 + (λ/(2.46 (1 + 3.8 μ*)))^(3/2)]^(1/3) and f₂ = 1 + (ω₂/ω_log − 1) λ²/(λ² + (1.82 (1 + 6.3 μ*) ω₂/ω_log)²). It is zero where the denominator isn't positive. For μ* = 0.1 the denominator is 0.494, f₁ = 1.026 and f₂ = 1.007. In K, at λ and at the two ends of its bar:

| Coulomb repulsion μ*, a setting | At λ = 0.63 | At λ = 0.57 | At λ = 0.70 |
| --- | --- | --- | --- |
| 0 | 11.6 | 9.6 | 13.7 |
| 0.1 | 5.3 | 3.8 | 6.9 |
| 0.13 | 3.9 | 2.6 | 5.2 |
| 0.16 | 2.6 | 1.6 | 3.8 |

The electrons' heat capacity is γT, with γ = (π²k²/3) × 1.1075 per eV and atom × (1 + λ) = 4.264 mJ/K² for a mole of atoms.

The density's relative error, 0.032, moves both factors, and λ's other errors come to 0.061, so γ's bar is 2.611 × √(0.061² + [0.032 × (1 + 2λ)]²) = 0.247 mJ/K².

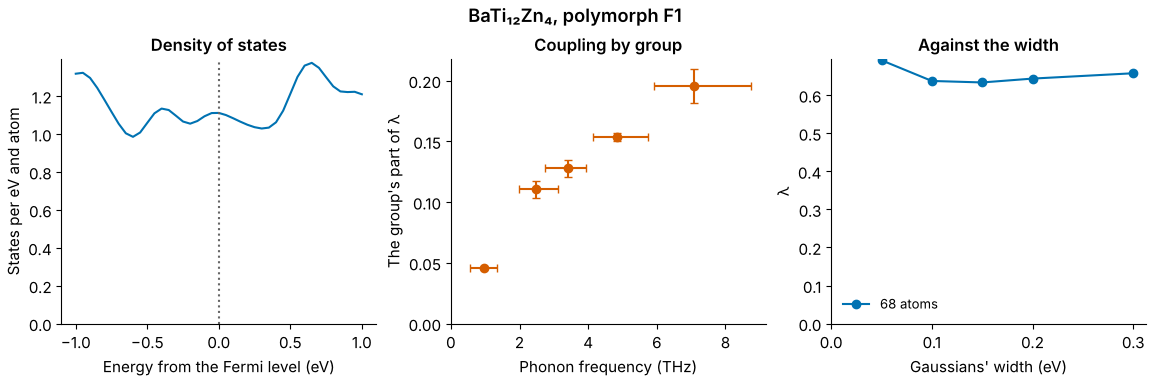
The density of states of both spins, with Gaussians of 0.1 eV (left). Each group of phonons' part of the coupling λ in the main supercell, with its range of frequencies and its sampling error (middle). The whole of λ against the width of the Gaussians that stand for the Fermi surface, at a fixed density of states (right).

### Limits

The main supercell holds 2 of the phonons' wave vectors.

A supercell of 136 atoms wasn't run, so λ's change with the cell's size is untested.

The Coulomb repulsion μ* wasn't calculated, so the temperature is given for several settings, and always with the same mean phonon.

Every mode takes its group's mean correction to the stiffness, though the coupling itself softens the modes that couple most. Using the mean therefore tends to underestimate λ, which no bar covers.

The theory is isotropic and harmonic. Spin polarisation, spin fluctuations and spin–orbit coupling are left out, and no bar covers those or the functional's error.

Relaxed in PET-MAD the atoms moved by up to 0.11 Å, so its curvatures were taken at DFT's positions.

### Wall time and hardware

Phonons by finite displacements in PET-MAD, supercells of 136 and 68 atoms: 135 s of wall time on 16 virtual x86-64 CPUs (AMD EPYC), loading included
VASP, r²SCAN+rVV10, 34 atoms on 144 wave vectors: 11327 s of wall time on 60 virtual x86-64 CPUs
VASP, r²SCAN+rVV10, displaced supercell of 68 atoms on 13 wave vectors: a median of 1674 s of wall time each over 30 runs, on 60 virtual x86-64 CPUs
